# Powder patterns and thermal motion: ErAs3O9, polymorph S2

DFT here is VASP in r²SCAN+rVV10.

The nominal charges in ErAs3O9 are Er +3, As +5 and O -2.

The phonons here are calculated in the learned interatomic potential that was used for the structure search.

A powder pattern is how a laboratory would recognise the phase. The lines' places follow from the cell by Bragg's law, λ = 2d sin θ, and their strengths from the structure factor F = Σ f·exp(−2π² g·U·g)·exp(2πi g·r), summed over the atoms. Here g is the reciprocal vector of length 1/d, r an atom's place, U its tensor of mean square displacements, and f its scattering strength. For X-rays f starts at the atomic number and falls with sin θ/λ, and for neutrons it's a fixed length, which doesn't grow with the atomic number. Both come from standard tables for neutral, natural atoms. The wavelength is set to λ = 1.5406 Å (copper Kα₁) throughout.

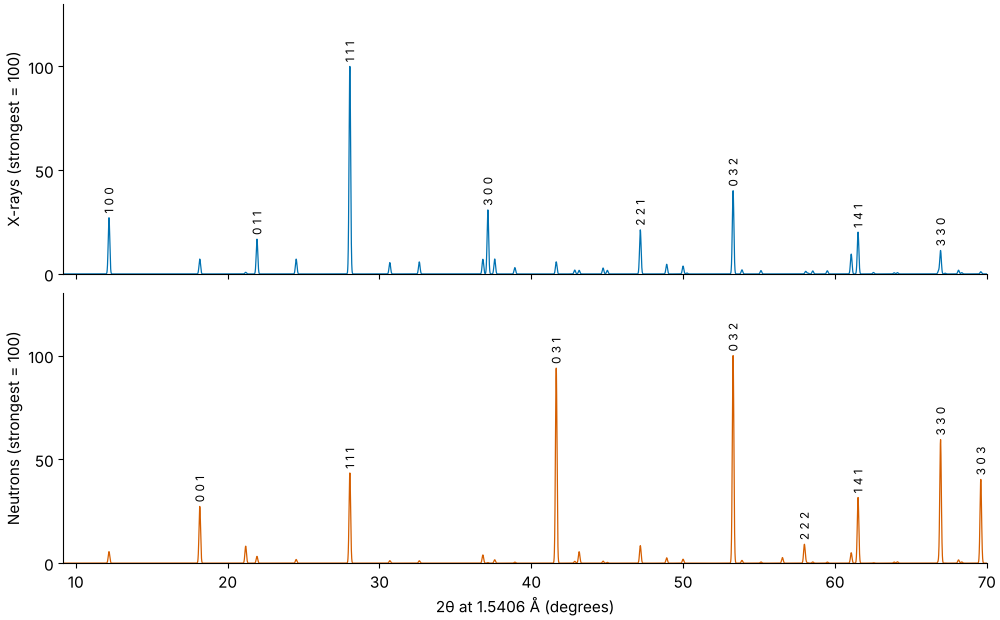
The calculated powder pattern of S2, for X-rays (top) and neutrons (bottom). Lines are given a full width of 0.12°, and some strong peaks are labelled, in the conventional cell of S2, by the reflection that adds the most at their top.

## Polymorph S2

DFT's static cell, in P-3m1, has a = 8.354, b = 8.354 and c = 4.871 Å, with α = 90.0°, β = 90.0° and γ = 120.0°. The thermal strain comes from the learned potential's phonons in twelve strained cells. To first order it is the elastic compliance times Σ E·γ/V, where E is a mode's energy with its zero-point part, γ its Grüneisen tensor and V the volume. At 300 K that gives 0.30%, 0.30% and 0.17% along a, b and c. The cell then has a = 8.379, b = 8.379 and c = 4.879 Å, with α = 90.0°, β = 90.0° and γ = 120.0°, which is 0.8% larger in volume. The fractional coordinates are left as DFT's.

### Thermal motion

An atom of mass m has U = Σ E·e·e*/(m·ω²), averaged over the mesh's wave vectors and summed over the branches, where E is a mode's energy with its zero-point part and e the atom's part of its eigenvector. These come from the learned potential's harmonic phonons, on a mesh of 12×8×8. A finite mesh misses a little of the longest waves' motion. At 300 K the distinct sites have the following, in Å², with B = 8π²U for the mean.

| Element and Wyckoff letter | x | y | z | Least U | Middle | Greatest | Mean U | B |
| --- | --- | --- | --- | --- | --- | --- | --- | --- |
| O i | 0.5420 | 0.4580 | 0.2905 | 0.0039 | 0.0044 | 0.0077 | 0.0054 | 0.42 |
| O i | 0.1277 | 0.8723 | 0.7097 | 0.0042 | 0.0045 | 0.0100 | 0.0062 | 0.49 |
| O i | 0.7877 | 0.2123 | 0.7151 | 0.0040 | 0.0042 | 0.0072 | 0.0052 | 0.41 |
| As h | 0.6717 | 0.6717 | 0.5000 | 0.0028 | 0.0033 | 0.0047 | 0.0036 | 0.28 |
| Er d | 0.6667 | 0.3333 | 0.0052 | 0.0033 | 0.0059 | 0.0059 | 0.0050 | 0.40 |

| T (K) | Mean U of O | Mean U of As | Mean U of Er |
| --- | --- | --- | --- |
| 0 | 0.0026 | 0.0010 | 0.0010 |
| 100 | 0.0031 | 0.0016 | 0.0019 |
| 200 | 0.0042 | 0.0025 | 0.0034 |
| 300 | 0.0056 | 0.0036 | 0.0050 |
| 400 | 0.0070 | 0.0047 | 0.0066 |
| 600 | 0.0101 | 0.0070 | 0.0099 |
| 900 | 0.0147 | 0.0104 | 0.0148 |

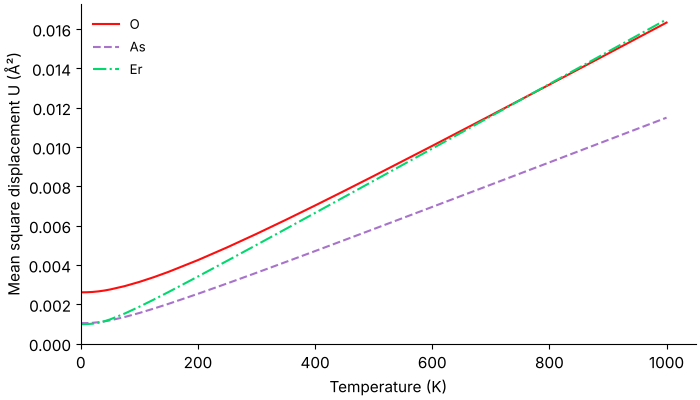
The harmonic mean square displacement along one direction in S2, averaged over directions and over each element's atoms. What remains at 0 K is zero-point motion.

### The strongest X-ray line, worked through

For 1 1 1, d = 3.1785 Å, so 2θ = 28.05° and sin θ/λ = 0.1573 per Å. Each element's sum is over its atoms in the calculated cell of 26, and holds their phases and thermal factors.

| Element | f (electrons) | Sum, real part | Imaginary part |
| --- | --- | --- | --- |
| O | 6.35 | 0.542 | 0.000 |
| As | 27.98 | 2.975 | 0.000 |
| Er | 60.06 | 1.980 | 0.000 |

Adding f times each sum gives |F| = 205.6 electrons. The line's strength is |F|² times the number of equivalent reflections, 12, times the Lorentz and polarisation factor (1 + cos²2θ)/(sin²θ·cos θ) = 31.2. Neutrons have the same form without the factor 1 + cos²2θ.

### Lines

From 2θ = 3.1° to 70°, 41 distinct reflections reach 1% of the strongest for X-rays or for neutrons. Reflections that overlap are listed apart.

| h k l | d (Å) | 2θ (°) | Equivalents | X-ray F (electrons) | X-ray strength (strongest = 100) | Neutron F (fm) | Neutron strength (strongest = 100) |
| --- | --- | --- | --- | --- | --- | --- | --- |
| 1 0 0 | 7.2563 | 12.19 | 6 | 64.0 | 27.1 | 8.6 | 6.6 |
| 0 0 1 | 4.8791 | 18.17 | 2 | 85.7 | 7.2 | 48.7 | 32.4 |
| 1 1 0 | 4.1895 | 21.19 | 6 | 19.3 | 0.8 | 17.9 | 9.7 |
| 0 1 1 | 4.0490 | 21.93 | 6 | 67.9 | 9.2 | 8.3 | 1.9 |
| 1 0 1 | 4.0490 | 21.93 | 6 | 62.0 | 7.6 | 8.2 | 1.9 |
| 2 0 0 | 3.6282 | 24.52 | 6 | 67.4 | 7.2 | 9.6 | 2.1 |
| 1 1 1 | 3.1785 | 28.05 | 12 | 205.6 | 100.0 | 38.1 | 51.5 |
| 0 2 1 | 2.9114 | 30.68 | 6 | 51.9 | 2.6 | 8.3 | 1.0 |
| 2 0 1 | 2.9114 | 30.68 | 6 | 54.1 | 2.9 | 5.0 | 0.4 |
| 2 1 0 | 2.7426 | 32.62 | 12 | 58.2 | 5.8 | 7.1 | 1.4 |
| 0 0 2 | 2.4396 | 36.81 | 2 | 179.6 | 7.1 | 36.3 | 4.7 |
| 3 0 0 | 2.4188 | 37.14 | 6 | 218.9 | 30.9 | 5.6 | 0.3 |
| 1 2 1 | 2.3908 | 37.59 | 12 | 57.2 | 4.1 | 7.8 | 1.2 |
| 2 1 1 | 2.3908 | 37.59 | 12 | 49.8 | 3.1 | 5.8 | 0.7 |
| 0 1 2 | 2.3124 | 38.92 | 6 | 56.5 | 1.9 | 5.4 | 0.3 |
| 1 0 2 | 2.3124 | 38.92 | 6 | 45.7 | 1.2 | 5.5 | 0.3 |
| 0 3 1 | 2.1671 | 41.64 | 6 | 100.3 | 5.0 | 91.8 | 72.1 |
| 3 0 1 | 2.1671 | 41.64 | 6 | 40.5 | 0.8 | 68.0 | 39.5 |
| 1 1 2 | 2.1082 | 42.86 | 12 | 44.5 | 1.9 | 7.9 | 1.0 |
| 2 2 0 | 2.0947 | 43.15 | 6 | 61.4 | 1.7 | 28.6 | 6.5 |
| 0 2 2 | 2.0245 | 44.73 | 6 | 49.5 | 1.0 | 5.1 | 0.2 |
| 2 0 2 | 2.0245 | 44.73 | 6 | 65.1 | 1.8 | 11.3 | 1.0 |
| 3 1 0 | 2.0125 | 45.01 | 12 | 45.5 | 1.7 | 5.5 | 0.4 |
| 2 2 1 | 1.9248 | 47.18 | 12 | 167.8 | 21.2 | 27.0 | 10.0 |
| 1 3 1 | 1.8605 | 48.92 | 12 | 51.3 | 1.8 | 5.0 | 0.3 |
| 3 1 1 | 1.8605 | 48.92 | 12 | 63.8 | 2.8 | 14.5 | 2.7 |
| 1 2 2 | 1.8228 | 50.00 | 12 | 58.9 | 2.3 | 10.2 | 1.3 |
| 2 1 2 | 1.8228 | 50.00 | 12 | 47.6 | 1.5 | 8.7 | 0.9 |
| 0 3 2 | 1.7176 | 53.29 | 6 | 290.9 | 24.2 | 133.5 | 100.0 |
| 3 0 2 | 1.7176 | 53.29 | 6 | 235.8 | 15.9 | 57.5 | 18.6 |
| 4 0 1 | 1.7004 | 53.88 | 6 | 60.5 | 1.0 | 15.7 | 1.4 |
| 3 2 0 | 1.6647 | 55.13 | 12 | 55.4 | 1.6 | 8.1 | 0.7 |
| 0 0 3 | 1.6264 | 56.54 | 2 | 12.1 | 0.0 | 43.3 | 3.2 |
| 2 2 2 | 1.5893 | 57.98 | 12 | 10.9 | 0.1 | 32.9 | 10.6 |
| 1 1 3 | 1.5161 | 61.07 | 12 | 150.8 | 9.6 | 25.6 | 5.9 |
| 1 4 1 | 1.5061 | 61.52 | 12 | 174.3 | 12.6 | 64.6 | 37.4 |
| 4 1 1 | 1.5061 | 61.52 | 12 | 135.3 | 7.6 | 3.2 | 0.1 |
| 3 3 0 | 1.3965 | 66.95 | 6 | 255.9 | 11.3 | 133.2 | 70.6 |
| 2 3 2 | 1.3751 | 68.14 | 12 | 55.9 | 1.0 | 10.1 | 0.8 |
| 3 2 2 | 1.3751 | 68.14 | 12 | 48.0 | 0.8 | 11.7 | 1.1 |
| 3 0 3 | 1.3497 | 69.60 | 6 | 81.1 | 1.0 | 112.5 | 47.7 |

## Limits

Texture, absorption, anomalous scattering and diffuse scattering are left out. With the force constants interpolated between the supercell's own wave vectors, S2 has imaginary modes down to 0.25i THz, which are left out of any sum that meets them. At q = (1/14, −1/14, −1/14) in the conventional cell's reciprocal axes, interpolation gives 0.25i THz, and a supercell that holds that wave vector gives 0.48 THz. So that mode is an artefact of the interpolation. No separate long-range electric term is added to the phonons, so the splitting of longitudinal from transverse optical modes is missing at Γ and rough near it.
